# Thermoelectric transport: Hg3Bi5Cl28, polymorph F1

The bands are VASP's, in r²SCAN, with a Hubbard U where the polymorph has one.

The nominal charges in Hg3Bi5Cl28 are Hg +1, Bi +5 and Cl -1.

## Thermoelectric transport in Hg3Bi5Cl28 (F1)

The values are those of state F1-1, which stands for the polymorph. The bands, and any rates of scattering, are those of the calculation of the carriers.

### From the bands alone

The Seebeck coefficient S is the mean entropy that a carrier takes with it, over its charge. It depends on how the time between collisions changes with energy, and not on its size, so with few carriers, all of one kind, the bands nearly settle it. Rigid bands are filled to each doping. Two simple models show how much it hangs on the scattering: one time for all carriers, and a rate in proportion to the density of states, as sound waves give. σ/τ is the conductivity for each second of that one time. A mean S is tr(σS)/tr σ, in which each direction counts by its conductivity, so off-diagonal terms can put it outside the three entries shown. The second model's rate can turn the sign of S, which is that model's doing and no prediction. Where heat excites about as many carriers as the doping gives, electrons and holes cancel in S, which then hangs on the gap and on the ratio of their times.

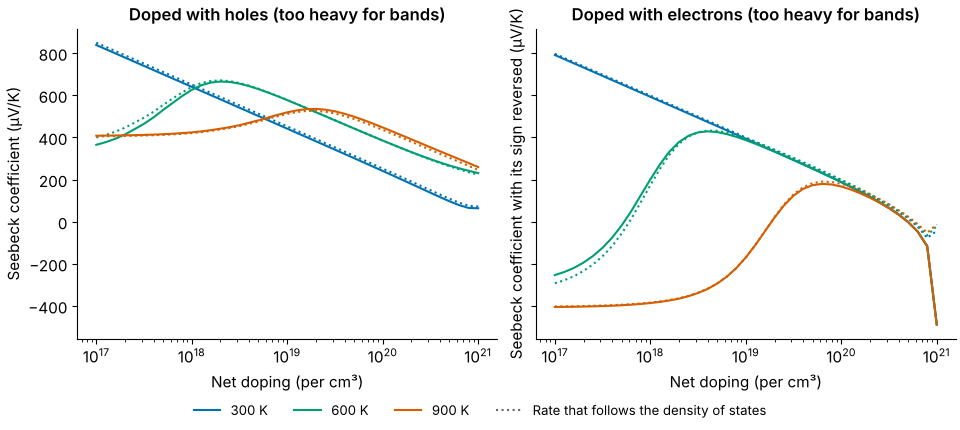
The Seebeck coefficient of Hg3Bi5Cl28 (F1) from its bands alone, for grains side by side. Solid lines give every carrier the same time between collisions, and dotted ones a rate of scattering in proportion to the density of states. Where the carriers are too heavy for bands, the values are only formal.

With holes, which are too heavy for band transport, so that these are formal values, BoltzTraP2's sums give the following, with S in μV/K:

| T (K) | Net doping per cm³ | Fermi level into the band (eV) | S xx | S yy | S zz | Mean S | Mean S in the second model | σ/τ (S/(m s)) |
| --- | --- | --- | --- | --- | --- | --- | --- | --- |
| 300 | 10¹⁷ | −0.231 | +837 | +892 | +833 | +839 | +850 | 2.06×10¹³ |
| 300 | 3×10¹⁷ | −0.203 | +742 | +798 | +738 | +744 | +755 | 6.18×10¹³ |
| 300 | 10¹⁸ | −0.172 | +638 | +694 | +634 | +641 | +651 | 2.06×10¹⁴ |
| 300 | 3×10¹⁸ | −0.143 | +544 | +600 | +540 | +546 | +557 | 6.17×10¹⁴ |
| 300 | 10¹⁹ | −0.112 | +440 | +496 | +436 | +442 | +453 | 2.05×10¹⁵ |
| 300 | 3×10¹⁹ | −0.083 | +344 | +402 | +341 | +347 | +358 | 6.05×10¹⁵ |
| 300 | 10²⁰ | −0.051 | +238 | +300 | +236 | +241 | +252 | 1.92×10¹⁶ |
| 300 | 3×10²⁰ | −0.018 | +138 | +213 | +138 | +142 | +154 | 4.91×10¹⁶ |
| 300 | 10²¹ | +0.033 | +57 | +159 | +29 | +64 | +72 | 8.77×10¹⁶ |
| 600 | 10¹⁷ | −0.398 | +708 | −153 | +549 | +365 | +400 | 1.23×10¹⁴ |
| 600 | 3×10¹⁷ | −0.388 | +721 | −35 | +588 | +459 | +488 | 1.34×10¹⁴ |
| 600 | 10¹⁸ | −0.359 | +721 | +350 | +633 | +626 | +640 | 1.99×10¹⁴ |
| 600 | 3×10¹⁸ | −0.311 | +665 | +677 | +594 | +658 | +661 | 4.64×10¹⁴ |
| 600 | 10¹⁹ | −0.250 | +568 | +678 | +500 | +577 | +578 | 1.48×10¹⁵ |
| 600 | 3×10¹⁹ | −0.193 | +475 | +594 | +406 | +486 | +486 | 4.42×10¹⁵ |
| 600 | 10²⁰ | −0.129 | +374 | +493 | +303 | +386 | +385 | 1.45×10¹⁶ |
| 600 | 3×10²⁰ | −0.067 | +289 | +402 | +211 | +301 | +299 | 4.24×10¹⁶ |
| 600 | 10²¹ | +0.016 | +219 | +305 | +126 | +231 | +223 | 1.40×10¹⁷ |
| 900 | 10¹⁷ | −0.419 | +585 | +164 | +457 | +408 | +406 | 1.77×10¹⁵ |
| 900 | 3×10¹⁷ | −0.418 | +585 | +170 | +459 | +412 | +409 | 1.78×10¹⁵ |
| 900 | 10¹⁸ | −0.415 | +585 | +190 | +465 | +424 | +421 | 1.82×10¹⁵ |
| 900 | 3×10¹⁸ | −0.405 | +586 | +248 | +480 | +456 | +452 | 1.96×10¹⁵ |
| 900 | 10¹⁹ | −0.374 | +576 | +409 | +502 | +519 | +512 | 2.65×10¹⁵ |
| 900 | 3×10¹⁹ | −0.311 | +526 | +545 | +474 | +526 | +516 | 5.46×10¹⁵ |
| 900 | 10²⁰ | −0.221 | +433 | +507 | +387 | +448 | +436 | 1.69×10¹⁶ |
| 900 | 3×10²⁰ | −0.131 | +342 | +418 | +299 | +358 | +346 | 5.08×10¹⁶ |
| 900 | 10²¹ | −0.019 | +244 | +307 | +219 | +260 | +246 | 1.79×10¹⁷ |

With four different tenths of the k-points left out of the fit, the mean S at 300 K and 10¹⁹ holes per cm³ is +441.6, +441.8, +441.8 and +441.8.

With electrons, which are too heavy for band transport, so that these are formal values, BoltzTraP2's sums give the following, with S in μV/K:

| T (K) | Net doping per cm³ | Fermi level into the band (eV) | S xx | S yy | S zz | Mean S | Mean S in the second model | σ/τ (S/(m s)) |
| --- | --- | --- | --- | --- | --- | --- | --- | --- |
| 300 | 10¹⁷ | −0.226 | −789 | −790 | −794 | −792 | −797 | 1.61×10¹³ |
| 300 | 3×10¹⁷ | −0.197 | −695 | −695 | −699 | −697 | −703 | 4.82×10¹³ |
| 300 | 10¹⁸ | −0.166 | −591 | −591 | −595 | −593 | −599 | 1.61×10¹⁴ |
| 300 | 3×10¹⁸ | −0.138 | −496 | −497 | −500 | −498 | −504 | 4.81×10¹⁴ |
| 300 | 10¹⁹ | −0.106 | −392 | −392 | −396 | −394 | −400 | 1.59×10¹⁵ |
| 300 | 3×10¹⁹ | −0.077 | −295 | −296 | −300 | −298 | −304 | 4.67×10¹⁵ |
| 300 | 10²⁰ | −0.044 | −185 | −186 | −190 | −187 | −195 | 1.44×10¹⁶ |
| 300 | 3×10²⁰ | −0.009 | −69 | −70 | −75 | −71 | −83 | 3.33×10¹⁶ |
| 300 | 10²¹ | +0.160 | +488 | +489 | +482 | +488 | +43 | 5.44×10¹⁴ |
| 600 | 10¹⁷ | −0.373 | +685 | −255 | +492 | +253 | +292 | 1.17×10¹⁴ |
| 600 | 3×10¹⁷ | −0.363 | +648 | −334 | +418 | +133 | +173 | 1.14×10¹⁴ |
| 600 | 10¹⁸ | −0.334 | +435 | −463 | +106 | −201 | −173 | 1.31×10¹⁴ |
| 600 | 3×10¹⁸ | −0.286 | −104 | −475 | −311 | −422 | −421 | 2.60×10¹⁴ |
| 600 | 10¹⁹ | −0.225 | −345 | −392 | −376 | −388 | −396 | 8.00×10¹⁴ |
| 600 | 3×10¹⁹ | −0.167 | −292 | −298 | −298 | −298 | −308 | 2.33×10¹⁵ |
| 600 | 10²⁰ | −0.101 | −187 | −188 | −190 | −189 | −199 | 7.20×10¹⁵ |
| 600 | 3×10²⁰ | −0.031 | −72 | −72 | −74 | −73 | −87 | 1.68×10¹⁶ |
| 600 | 10²¹ | +0.306 | +488 | +488 | +485 | +488 | +20 | 2.76×10¹⁴ |
| 900 | 10¹⁷ | −0.361 | +584 | +158 | +455 | +405 | +402 | 1.75×10¹⁵ |
| 900 | 3×10¹⁷ | −0.360 | +584 | +152 | +453 | +401 | +398 | 1.74×10¹⁵ |
| 900 | 10¹⁸ | −0.356 | +582 | +131 | +445 | +386 | +384 | 1.71×10¹⁵ |
| 900 | 3×10¹⁸ | −0.347 | +577 | +74 | +419 | +342 | +341 | 1.62×10¹⁵ |
| 900 | 10¹⁹ | −0.315 | +533 | −82 | +295 | +170 | +170 | 1.50×10¹⁵ |
| 900 | 3×10¹⁹ | −0.252 | +291 | −212 | −13 | −115 | −121 | 1.98×10¹⁵ |
| 900 | 10²⁰ | −0.157 | −66 | −178 | −151 | −167 | −180 | 4.92×10¹⁵ |
| 900 | 3×10²⁰ | −0.053 | −57 | −71 | −70 | −70 | −88 | 1.12×10¹⁶ |
| 900 | 10²¹ | +0.452 | +489 | +488 | +486 | +487 | +13 | 1.85×10¹⁴ |

With four different tenths of the k-points left out of the fit, the mean S at 300 K and 10¹⁹ electrons per cm³ is −394.0, −394.1, −394.0 and −394.1.

### Limits

The error bar on a Seebeck coefficient from the bands alone is its largest change when a tenth of the k-points is left out of the fit. That covers the sampling alone, and not the functional or the model. No Hubbard term is added. No atom of the relaxed cell has over 0.4 μB. This run started from those small moments, and the cell ended with 1.0 μB. That state is kept at every temperature. That parts the two spins' edges by 48 meV for holes and over 1.2 eV for electrons. Once heat disorders the moments both spins would count alike, which can double a band's effective density of states and add up to (k/e) ln 2 to the size of its Seebeck coefficient. Any open shell's filling is the one in which the run settled, and wasn't compared with others. No power factor is given. Moments that heat has disordered would scatter the carriers and change their bands, which this calculation leaves out. The holes are so heavy that they may hop, and the Seebeck coefficient of a band then doesn't apply. The electrons are so heavy that they may hop, and the Seebeck coefficient of a band then doesn't apply. The bands are taken as rigid, and as they are at 0 K. Whether the crystal can be doped so far, or survives these temperatures, isn't decided here.
